# Powder patterns and thermal motion: SrSn3PbTe9, polymorph F1

DFT here is VASP in r²SCAN+rVV10.

The nominal charges in SrSn3PbTe9 are Sr +2, Sn +4, Pb +4 and Te -2.

The phonons here are calculated in the learned interatomic potential that was used for the structure search.

A powder pattern is how a laboratory would recognise the phase. The lines' places follow from the cell by Bragg's law, λ = 2d sin θ, and their strengths from the structure factor F = Σ f·exp(−2π² g·U·g)·exp(2πi g·r), summed over the atoms. Here g is the reciprocal vector of length 1/d, r an atom's place, U its tensor of mean square displacements, and f its scattering strength. For X-rays f starts at the atomic number and falls with sin θ/λ, and for neutrons it's a fixed length, which doesn't grow with the atomic number. Both come from standard tables for neutral, natural atoms. The wavelength is set to λ = 1.5406 Å (copper Kα₁) throughout.

Polymorph F1's values are those of ordering S7 (P1, 42 atoms) alone. It stands for 100% of the weight at 300 K, which is its own and that of any other orderings that weren't calculated and are assigned to it. It is periodic, so disorder among the sites isn't included.

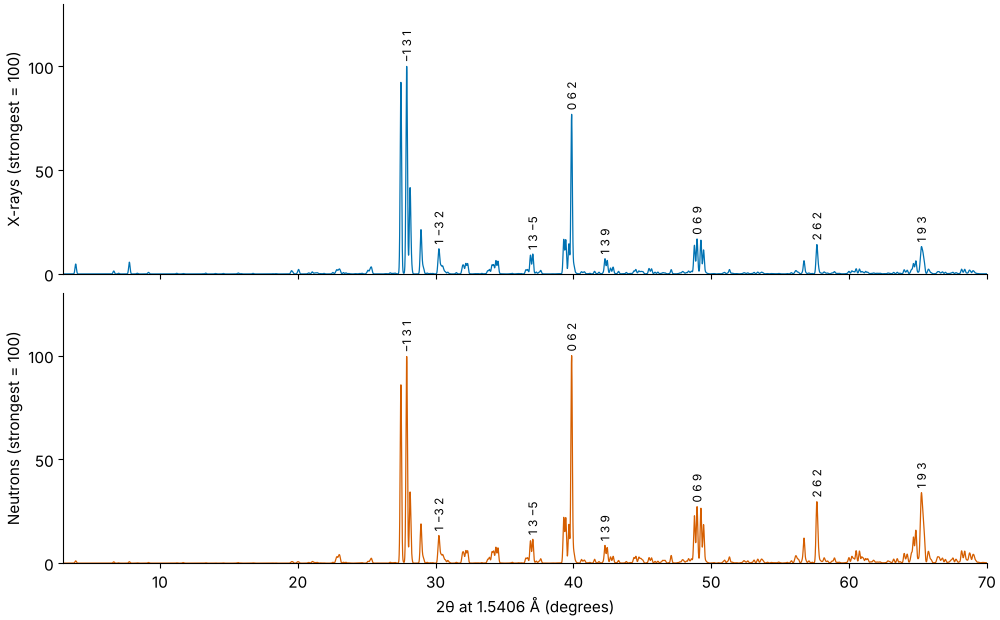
The calculated powder pattern of F1, for X-rays (top) and neutrons (bottom). Lines are given a full width of 0.12°, and some strong peaks are labelled, in the conventional cell of F1, by the reflection that adds the most at their top.

## Polymorph F1

DFT's static cell, in P1, has a = 4.474, b = 13.562 and c = 23.084 Å, with α = 78.8°, β = 89.1° and γ = 90.0°. The thermal strain comes from the learned potential's phonons in twelve strained cells. To first order it is the elastic compliance times Σ E·γ/V, where E is a mode's energy with its zero-point part, γ its Grüneisen tensor and V the volume. At 300 K that gives 0.98%, −0.06% and 0.37% along a, b and c. The cell then has a = 4.518, b = 13.554 and c = 23.169 Å, with α = 78.4°, β = 89.3° and γ = 90.0°, which is 1.2% larger in volume. The fractional coordinates are left as DFT's.

### Thermal motion

An atom of mass m has U = Σ E·e·e*/(m·ω²), averaged over the mesh's wave vectors and summed over the branches, where E is a mode's energy with its zero-point part and e the atom's part of its eigenvector. These come from the learned potential's harmonic phonons, on a mesh of 18×6×4. A finite mesh misses a little of the longest waves' motion. At 300 K the distinct sites have the following, in Å², with B = 8π²U for the mean.

| Element and Wyckoff letter | x | y | z | Least U | Middle | Greatest | Mean U | B |
| --- | --- | --- | --- | --- | --- | --- | --- | --- |
| Sr a | 0.8474 | 0.7732 | 0.4546 | 0.0115 | 0.0124 | 0.0173 | 0.0138 | 1.09 |
| Sr a | 0.8482 | 0.1040 | 0.4552 | 0.0117 | 0.0122 | 0.0178 | 0.0139 | 1.10 |
| Sr a | 0.8593 | 0.4384 | 0.4585 | 0.0117 | 0.0125 | 0.0167 | 0.0136 | 1.08 |
| Sn a | 0.7972 | 0.2396 | 0.0495 | 0.0171 | 0.0212 | 0.0214 | 0.0199 | 1.57 |
| Sn a | 0.8233 | 0.9991 | 0.7652 | 0.0167 | 0.0182 | 0.0199 | 0.0183 | 1.44 |
| Sn a | 0.2980 | 0.1199 | 0.9071 | 0.0183 | 0.0200 | 0.0238 | 0.0207 | 1.64 |
| Sn a | 0.7999 | 0.5712 | 0.0491 | 0.0169 | 0.0212 | 0.0223 | 0.0201 | 1.59 |
| Sn a | 0.3026 | 0.4516 | 0.9099 | 0.0176 | 0.0194 | 0.0201 | 0.0190 | 1.50 |
| Sn a | 0.7993 | 0.9034 | 0.0481 | 0.0174 | 0.0204 | 0.0225 | 0.0201 | 1.59 |
| Sn a | 0.8205 | 0.6700 | 0.7668 | 0.0172 | 0.0176 | 0.0190 | 0.0179 | 1.42 |
| Sn a | 0.3025 | 0.7854 | 0.9093 | 0.0177 | 0.0194 | 0.0196 | 0.0189 | 1.49 |
| Sn a | 0.1950 | 0.0250 | 0.1920 | 0.0200 | 0.0212 | 0.0424 | 0.0279 | 2.20 |
| Te a | 0.3196 | 0.1649 | 0.7652 | 0.0140 | 0.0144 | 0.0148 | 0.0144 | 1.14 |
| Te a | 0.7568 | 0.1958 | 0.1786 | 0.0130 | 0.0148 | 0.0157 | 0.0145 | 1.14 |
| Te a | 0.3505 | 0.5941 | 0.4941 | 0.0112 | 0.0128 | 0.0136 | 0.0125 | 0.99 |
| Te a | 0.8093 | 0.2897 | 0.9049 | 0.0130 | 0.0141 | 0.0143 | 0.0138 | 1.09 |
| Te a | 0.9086 | 0.9798 | 0.3314 | 0.0131 | 0.0145 | 0.0211 | 0.0162 | 1.28 |
| Te a | 0.3551 | 0.8819 | 0.6209 | 0.0109 | 0.0163 | 0.0183 | 0.0151 | 1.20 |
| Te a | 0.2997 | 0.4089 | 0.0459 | 0.0137 | 0.0141 | 0.0169 | 0.0149 | 1.18 |
| Te a | 0.7910 | 0.7172 | 0.6206 | 0.0133 | 0.0134 | 0.0153 | 0.0140 | 1.11 |
| Te a | 0.3350 | 0.8131 | 0.3364 | 0.0125 | 0.0147 | 0.0189 | 0.0153 | 1.21 |
| Te a | 0.3235 | 0.5098 | 0.7640 | 0.0137 | 0.0150 | 0.0156 | 0.0148 | 1.17 |
| Te a | 0.7575 | 0.5299 | 0.1776 | 0.0133 | 0.0161 | 0.0164 | 0.0153 | 1.21 |
| Te a | 0.3463 | 0.9257 | 0.4942 | 0.0118 | 0.0122 | 0.0140 | 0.0127 | 1.00 |
| Te a | 0.8096 | 0.6237 | 0.9032 | 0.0129 | 0.0133 | 0.0140 | 0.0134 | 1.06 |
| Te a | 0.8281 | 0.3128 | 0.3387 | 0.0127 | 0.0150 | 0.0215 | 0.0164 | 1.30 |
| Te a | 0.2898 | 0.2166 | 0.6195 | 0.0130 | 0.0146 | 0.0164 | 0.0147 | 1.16 |
| Te a | 0.3005 | 0.7414 | 0.0454 | 0.0137 | 0.0143 | 0.0167 | 0.0149 | 1.18 |
| Te a | 0.8597 | 0.0521 | 0.6210 | 0.0123 | 0.0135 | 0.0184 | 0.0147 | 1.16 |
| Te a | 0.3367 | 0.1427 | 0.3371 | 0.0128 | 0.0144 | 0.0188 | 0.0154 | 1.21 |
| Te a | 0.3245 | 0.8374 | 0.7637 | 0.0138 | 0.0144 | 0.0147 | 0.0143 | 1.13 |
| Te a | 0.7575 | 0.8642 | 0.1771 | 0.0133 | 0.0150 | 0.0156 | 0.0146 | 1.15 |
| Te a | 0.3498 | 0.2579 | 0.4940 | 0.0117 | 0.0124 | 0.0137 | 0.0126 | 1.00 |
| Te a | 0.8096 | 0.9574 | 0.9029 | 0.0129 | 0.0135 | 0.0143 | 0.0135 | 1.07 |
| Te a | 0.8310 | 0.6418 | 0.3378 | 0.0129 | 0.0151 | 0.0225 | 0.0169 | 1.33 |
| Te a | 0.3611 | 0.5535 | 0.6206 | 0.0114 | 0.0159 | 0.0173 | 0.0149 | 1.17 |
| Te a | 0.2962 | 0.0744 | 0.0478 | 0.0135 | 0.0139 | 0.0146 | 0.0140 | 1.10 |
| Te a | 0.8570 | 0.3826 | 0.6191 | 0.0122 | 0.0125 | 0.0198 | 0.0148 | 1.17 |
| Te a | 0.3947 | 0.4771 | 0.3387 | 0.0141 | 0.0152 | 0.0161 | 0.0151 | 1.19 |
| Pb a | 0.1990 | 0.3507 | 0.2118 | 0.0195 | 0.0265 | 0.0566 | 0.0342 | 2.70 |
| Pb a | 0.8204 | 0.3359 | 0.7640 | 0.0181 | 0.0188 | 0.0189 | 0.0186 | 1.47 |
| Pb a | 0.1995 | 0.6862 | 0.2108 | 0.0198 | 0.0259 | 0.0611 | 0.0356 | 2.81 |

| T (K) | Mean U of Sr | Mean U of Sn | Mean U of Te | Mean U of Pb |
| --- | --- | --- | --- | --- |
| 0 | 0.0021 | 0.0023 | 0.0018 | 0.0021 |
| 100 | 0.0050 | 0.0071 | 0.0051 | 0.0100 |
| 200 | 0.0093 | 0.0136 | 0.0098 | 0.0197 |
| 300 | 0.0138 | 0.0203 | 0.0146 | 0.0295 |
| 400 | 0.0183 | 0.0270 | 0.0194 | 0.0393 |
| 600 | 0.0273 | 0.0405 | 0.0290 | 0.0588 |
| 900 | 0.0409 | 0.0607 | 0.0435 | 0.0882 |

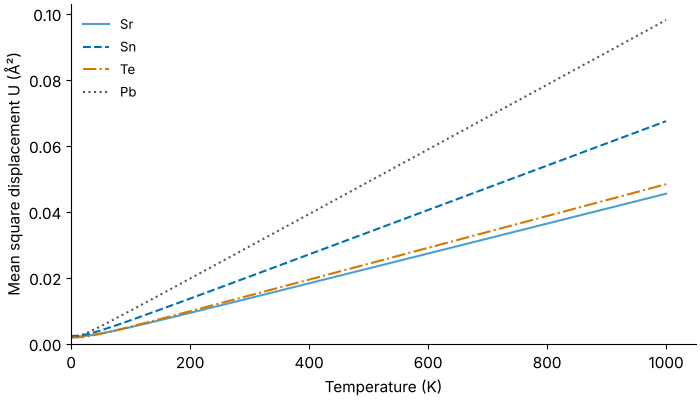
The harmonic mean square displacement along one direction in F1, averaged over directions and over each element's atoms. What remains at 0 K is zero-point motion.

### The strongest X-ray line, worked through

For 0 0 7, d = 3.2424 Å, so 2θ = 27.49° and sin θ/λ = 0.1542 per Å. Each element's sum is over its atoms in the calculated cell of 42, and holds their phases and thermal factors.

| Element | f (electrons) | Sum, real part | Imaginary part |
| --- | --- | --- | --- |
| Sr | 31.97 | 1.022 | 2.711 |
| Sn | 43.05 | −5.220 | 6.868 |
| Te | 44.57 | −13.889 | 20.648 |
| Pb | 73.28 | −2.336 | 1.020 |

Adding f times each sum gives |F| = 1691.6 electrons. The line's strength is |F|² times the number of equivalent reflections, 2, times the Lorentz and polarisation factor (1 + cos²2θ)/(sin²θ·cos θ) = 32.6. Neutrons have the same form without the factor 1 + cos²2θ.

### Lines

From 2θ = 3.1° to 70°, 161 distinct reflections reach 1% of the strongest for X-rays or for neutrons. These are the 150 strongest. Reflections that overlap are listed apart.

| h k l | d (Å) | 2θ (°) | Equivalents | X-ray F (electrons) | X-ray strength (strongest = 100) | Neutron F (fm) | Neutron strength (strongest = 100) |
| --- | --- | --- | --- | --- | --- | --- | --- |
| 0 0 1 | 22.6967 | 3.89 | 2 | 52.8 | 5.2 | 3.8 | 1.3 |
| 0 1 0 | 13.2785 | 6.65 | 2 | 49.3 | 1.5 | 4.8 | 0.7 |
| 0 0 2 | 11.3484 | 7.78 | 2 | 115.5 | 6.2 | 6.0 | 0.8 |
| 0 0 5 | 4.5393 | 19.54 | 2 | 145.8 | 1.5 | 13.7 | 0.7 |
| 1 0 −1 | 4.4192 | 20.08 | 2 | 157.5 | 1.7 | 11.3 | 0.4 |
| 1 0 3 | 3.9017 | 22.77 | 2 | 138.8 | 1.0 | 23.3 | 1.5 |
| 0 3 4 | 3.8886 | 22.85 | 2 | 183.5 | 1.7 | 32.7 | 2.9 |
| 0 3 −2 | 3.8693 | 22.97 | 2 | 183.9 | 1.7 | 34.0 | 3.1 |
| 1 0 −3 | 3.8559 | 23.05 | 2 | 179.2 | 1.6 | 35.3 | 3.3 |
| 0 3 5 | 3.5442 | 25.11 | 2 | 201.5 | 1.7 | 20.1 | 0.9 |
| 0 3 −3 | 3.5247 | 25.25 | 2 | 228.0 | 2.2 | 23.2 | 1.2 |
| 1 0 −4 | 3.5113 | 25.34 | 2 | 275.3 | 3.1 | 33.2 | 2.4 |
| 0 0 7 | 3.2424 | 27.49 | 2 | 1691.6 | 100.0 | 230.0 | 100.0 |
| −1 3 1 | 3.1958 | 27.89 | 2 | 1284.7 | 55.9 | 180.5 | 59.9 |
| 1 3 1 | 3.1931 | 27.92 | 2 | 1274.7 | 54.9 | 179.2 | 58.9 |
| 1 0 −5 | 3.1808 | 28.03 | 2 | 191.2 | 1.2 | 21.5 | 0.8 |
| 1 3 2 | 3.1679 | 28.15 | 2 | 812.1 | 21.9 | 104.3 | 19.7 |
| 1 −3 0 | 3.1670 | 28.15 | 2 | 775.5 | 20.0 | 99.2 | 17.8 |
| −1 3 2 | 3.1622 | 28.20 | 2 | 347.3 | 4.0 | 41.8 | 3.2 |
| 1 3 0 | 3.1561 | 28.25 | 2 | 328.2 | 3.6 | 39.3 | 2.8 |
| 1 3 3 | 3.0846 | 28.92 | 2 | 621.1 | 12.1 | 82.1 | 11.6 |
| 1 −3 1 | 3.0806 | 28.96 | 2 | 628.4 | 12.3 | 82.8 | 11.7 |
| −1 3 3 | 3.0718 | 29.05 | 2 | 295.7 | 2.7 | 37.9 | 2.4 |
| 1 3 −1 | 3.0630 | 29.13 | 2 | 295.2 | 2.7 | 37.7 | 2.4 |
| 1 3 4 | 2.9561 | 30.21 | 2 | 530.9 | 8.1 | 77.6 | 9.5 |
| 1 −3 2 | 2.9498 | 30.28 | 2 | 530.2 | 8.0 | 77.5 | 9.5 |
| −1 3 4 | 2.9382 | 30.40 | 2 | 364.7 | 3.8 | 51.9 | 4.2 |
| 1 3 −2 | 2.9277 | 30.51 | 2 | 354.9 | 3.5 | 50.6 | 4.0 |
| 1 0 6 | 2.9196 | 30.60 | 2 | 241.2 | 1.6 | 38.2 | 2.3 |
| 0 3 7 | 2.9085 | 30.72 | 2 | 174.8 | 0.8 | 31.0 | 1.5 |
| 0 3 −5 | 2.8923 | 30.89 | 2 | 167.2 | 0.8 | 30.0 | 1.4 |
| 1 3 5 | 2.7989 | 31.95 | 2 | 370.8 | 3.5 | 57.6 | 4.7 |
| 1 −3 3 | 2.7911 | 32.04 | 2 | 378.1 | 3.6 | 58.6 | 4.9 |
| −1 3 5 | 2.7781 | 32.20 | 2 | 462.1 | 5.3 | 69.8 | 6.8 |
| 1 3 −3 | 2.7669 | 32.33 | 2 | 459.0 | 5.2 | 69.3 | 6.7 |
| 1 0 7 | 2.6510 | 33.78 | 2 | 261.1 | 1.5 | 39.7 | 2.0 |
| 0 3 8 | 2.6413 | 33.91 | 2 | 320.1 | 2.3 | 50.0 | 3.2 |
| 1 3 6 | 2.6284 | 34.08 | 2 | 320.7 | 2.3 | 48.4 | 3.0 |
| 0 3 −6 | 2.6272 | 34.10 | 2 | 312.7 | 2.2 | 49.1 | 3.0 |
| 1 −3 4 | 2.6199 | 34.20 | 2 | 321.3 | 2.3 | 48.7 | 3.0 |
| 1 0 −7 | 2.6176 | 34.23 | 2 | 339.4 | 2.5 | 54.6 | 3.7 |
| −1 3 6 | 2.6065 | 34.38 | 2 | 564.2 | 6.9 | 84.2 | 8.8 |
| 1 3 −4 | 2.5953 | 34.53 | 2 | 554.2 | 6.6 | 83.0 | 8.5 |
| 1 3 7 | 2.4564 | 36.55 | 2 | 324.9 | 2.0 | 48.9 | 2.7 |
| 1 −3 5 | 2.4479 | 36.68 | 2 | 345.0 | 2.2 | 51.8 | 3.0 |
| −1 3 7 | 2.4347 | 36.89 | 2 | 725.5 | 9.7 | 106.8 | 12.5 |
| 1 3 −5 | 2.4240 | 37.06 | 2 | 751.7 | 10.4 | 110.9 | 13.3 |
| 1 0 −8 | 2.3882 | 37.63 | 2 | 317.5 | 1.8 | 47.6 | 2.4 |
| 1 3 8 | 2.2906 | 39.30 | 2 | 1047.7 | 17.7 | 160.8 | 25.2 |
| 1 −3 6 | 2.2823 | 39.45 | 2 | 1050.5 | 17.6 | 161.3 | 25.1 |
| −1 3 8 | 2.2699 | 39.68 | 2 | 978.8 | 15.1 | 147.5 | 20.8 |
| 1 3 −6 | 2.2599 | 39.86 | 2 | 968.0 | 14.6 | 146.0 | 20.2 |
| 0 6 2 | 2.2589 | 39.88 | 2 | 1621.0 | 40.9 | 245.3 | 57.1 |
| 2 0 0 | 2.2587 | 39.88 | 2 | 1356.2 | 28.7 | 206.3 | 40.3 |
| 2 0 1 | 2.2506 | 40.03 | 2 | 534.8 | 4.4 | 78.2 | 5.8 |
| 2 0 −1 | 2.2447 | 40.14 | 2 | 199.2 | 0.6 | 34.1 | 1.1 |
| 2 0 2 | 2.2210 | 40.59 | 2 | 264.4 | 1.0 | 46.6 | 2.0 |
| 2 0 −2 | 2.2096 | 40.81 | 2 | 253.7 | 1.0 | 40.0 | 1.5 |
| 2 0 3 | 2.1723 | 41.54 | 2 | 308.2 | 1.4 | 49.5 | 2.2 |
| 1 3 9 | 2.1352 | 42.29 | 2 | 744.4 | 7.6 | 105.1 | 9.4 |
| 1 −3 7 | 2.1275 | 42.46 | 2 | 713.6 | 6.9 | 100.6 | 8.6 |
| −1 3 9 | 2.1159 | 42.70 | 2 | 469.7 | 3.0 | 63.3 | 3.4 |
| 1 3 −7 | 2.1068 | 42.89 | 2 | 450.9 | 2.7 | 60.2 | 3.0 |
| 2 0 −4 | 2.0890 | 43.28 | 2 | 287.7 | 1.1 | 37.5 | 1.2 |
| 1 0 10 | 2.0391 | 44.39 | 2 | 330.8 | 1.3 | 59.9 | 2.8 |
| 0 3 11 | 2.0327 | 44.54 | 2 | 332.3 | 1.3 | 60.3 | 2.8 |
| 0 3 −9 | 2.0235 | 44.75 | 2 | 337.4 | 1.4 | 60.9 | 2.9 |
| 1 0 −10 | 2.0173 | 44.90 | 2 | 258.5 | 0.8 | 47.0 | 1.7 |
| 1 3 10 | 1.9922 | 45.49 | 2 | 426.0 | 2.1 | 56.9 | 2.4 |
| 1 −3 8 | 1.9850 | 45.67 | 2 | 436.2 | 2.2 | 58.5 | 2.6 |
| 2 0 −6 | 1.9280 | 47.10 | 2 | 456.1 | 2.2 | 77.3 | 4.2 |
| 1 0 11 | 1.8864 | 48.20 | 2 | 268.5 | 0.7 | 40.7 | 1.1 |
| 0 3 12 | 1.8809 | 48.35 | 2 | 357.5 | 1.3 | 56.6 | 2.2 |
| 0 3 −10 | 1.8729 | 48.57 | 2 | 371.9 | 1.4 | 59.0 | 2.3 |
| 1 0 −11 | 1.8674 | 48.72 | 2 | 374.2 | 1.4 | 61.1 | 2.5 |
| 2 0 7 | 1.8651 | 48.79 | 2 | 1188.5 | 14.0 | 193.1 | 24.9 |
| 0 6 9 | 1.8584 | 48.97 | 2 | 1347.3 | 17.8 | 216.0 | 30.9 |
| 0 6 −5 | 1.8486 | 49.25 | 2 | 1338.1 | 17.3 | 214.8 | 30.3 |
| 2 0 −7 | 1.8418 | 49.45 | 2 | 1117.7 | 12.0 | 178.5 | 20.8 |
| 2 0 8 | 1.7787 | 51.32 | 2 | 481.6 | 2.0 | 71.4 | 3.1 |
| −1 6 9 | 1.7145 | 53.40 | 2 | 284.2 | 0.7 | 52.4 | 1.6 |
| −2 3 8 | 1.7079 | 53.62 | 2 | 243.4 | 0.5 | 46.3 | 1.2 |
| 1 6 −5 | 1.7059 | 53.69 | 2 | 266.8 | 0.6 | 49.7 | 1.4 |
| 2 3 −6 | 1.7032 | 53.78 | 2 | 234.2 | 0.4 | 44.8 | 1.1 |
| −2 3 9 | 1.6388 | 56.08 | 2 | 296.6 | 0.6 | 53.7 | 1.5 |
| 1 3 13 | 1.6370 | 56.14 | 2 | 273.2 | 0.5 | 50.9 | 1.4 |
| 1 0 13 | 1.6359 | 56.18 | 2 | 254.7 | 0.5 | 46.5 | 1.1 |
| 2 3 −7 | 1.6341 | 56.25 | 2 | 293.4 | 0.6 | 53.4 | 1.5 |
| 1 −3 11 | 1.6316 | 56.34 | 2 | 268.2 | 0.5 | 50.1 | 1.3 |
| −1 3 13 | 1.6238 | 56.64 | 2 | 300.6 | 0.6 | 56.0 | 1.6 |
| 0 0 14 | 1.6212 | 56.74 | 2 | 980.4 | 6.7 | 161.3 | 13.6 |
| 1 3 −11 | 1.6178 | 56.87 | 2 | 288.7 | 0.6 | 54.0 | 1.5 |
| −2 6 2 | 1.5979 | 57.64 | 2 | 1130.1 | 8.7 | 195.7 | 19.5 |
| 2 6 2 | 1.5965 | 57.69 | 2 | 1105.3 | 8.3 | 191.6 | 18.7 |
| −2 6 1 | 1.5946 | 57.77 | 2 | 414.6 | 1.2 | 68.7 | 2.4 |
| 2 6 3 | 1.5941 | 57.79 | 2 | 460.4 | 1.4 | 76.7 | 3.0 |
| 1 3 14 | 1.5406 | 60.00 | 2 | 389.1 | 0.9 | 72.3 | 2.5 |
| 1 −3 12 | 1.5357 | 60.21 | 2 | 401.8 | 1.0 | 74.6 | 2.7 |
| 1 0 14 | 1.5325 | 60.35 | 2 | 312.6 | 0.6 | 58.6 | 1.6 |
| 0 3 15 | 1.5287 | 60.52 | 2 | 318.2 | 0.6 | 59.6 | 1.7 |
| −1 3 14 | 1.5287 | 60.52 | 2 | 556.2 | 1.9 | 101.9 | 4.9 |
| 1 3 −12 | 1.5233 | 60.75 | 2 | 567.8 | 1.9 | 104.1 | 5.1 |
| 0 3 −13 | 1.5232 | 60.76 | 2 | 310.4 | 0.6 | 58.3 | 1.6 |
| 2 3 11 | 1.5198 | 60.91 | 2 | 244.2 | 0.4 | 50.2 | 1.2 |
| 1 0 −14 | 1.5195 | 60.92 | 2 | 304.1 | 0.6 | 56.8 | 1.5 |
| 1 6 12 | 1.5172 | 61.02 | 2 | 269.1 | 0.4 | 55.0 | 1.4 |
| 2 −3 9 | 1.5165 | 61.05 | 2 | 249.6 | 0.4 | 51.4 | 1.2 |
| 0 0 15 | 1.5131 | 61.21 | 2 | 307.5 | 0.6 | 51.7 | 1.2 |
| 1 −6 8 | 1.5101 | 61.34 | 2 | 276.2 | 0.4 | 56.5 | 1.5 |
| −2 6 8 | 1.4691 | 63.25 | 2 | 361.5 | 0.7 | 68.7 | 2.1 |
| 2 6 −4 | 1.4639 | 63.50 | 2 | 392.3 | 0.8 | 74.6 | 2.4 |
| 1 3 15 | 1.4535 | 64.01 | 2 | 581.3 | 1.8 | 103.8 | 4.7 |
| 1 −3 13 | 1.4490 | 64.23 | 2 | 581.1 | 1.8 | 103.8 | 4.7 |
| −1 6 13 | 1.4432 | 64.52 | 2 | 313.8 | 0.5 | 56.9 | 1.4 |
| −1 3 15 | 1.4426 | 64.55 | 2 | 547.3 | 1.6 | 94.5 | 3.8 |
| 2 6 9 | 1.4400 | 64.68 | 2 | 987.7 | 5.1 | 179.3 | 13.8 |
| 1 3 −13 | 1.4378 | 64.79 | 2 | 542.7 | 1.5 | 93.8 | 3.8 |
| −2 3 12 | 1.4370 | 64.83 | 2 | 293.0 | 0.4 | 54.4 | 1.3 |
| 2 −6 5 | 1.4364 | 64.86 | 2 | 1003.2 | 5.2 | 182.1 | 14.2 |
| 1 6 −9 | 1.4354 | 64.91 | 2 | 324.1 | 0.5 | 59.2 | 1.5 |
| 2 3 −10 | 1.4329 | 65.04 | 2 | 293.3 | 0.4 | 54.8 | 1.3 |
| −2 6 9 | 1.4302 | 65.18 | 2 | 951.0 | 4.7 | 169.7 | 12.2 |
| −1 9 3 | 1.4290 | 65.24 | 2 | 862.5 | 3.8 | 159.2 | 10.7 |
| 1 0 −15 | 1.4290 | 65.24 | 2 | 254.5 | 0.3 | 50.6 | 1.1 |
| −3 3 1 | 1.4289 | 65.24 | 2 | 662.8 | 2.3 | 122.7 | 6.4 |
| 1 9 3 | 1.4283 | 65.27 | 2 | 842.8 | 3.7 | 155.8 | 10.3 |
| 3 3 1 | 1.4282 | 65.28 | 2 | 648.4 | 2.2 | 120.2 | 6.1 |
| 3 −3 0 | 1.4271 | 65.34 | 2 | 771.0 | 3.1 | 134.1 | 7.6 |
| 3 3 2 | 1.4267 | 65.36 | 2 | 788.1 | 3.2 | 137.4 | 8.0 |
| 1 9 4 | 1.4263 | 65.37 | 2 | 560.6 | 1.6 | 94.7 | 3.8 |
| −1 9 2 | 1.4261 | 65.39 | 2 | 488.8 | 1.2 | 81.8 | 2.8 |
| 2 6 −5 | 1.4247 | 65.46 | 2 | 931.5 | 4.4 | 166.4 | 11.7 |
| 3 −3 1 | 1.4197 | 65.72 | 2 | 355.0 | 0.6 | 66.1 | 1.8 |
| 3 3 3 | 1.4196 | 65.73 | 2 | 344.0 | 0.6 | 64.5 | 1.7 |
| 1 9 5 | 1.4188 | 65.77 | 2 | 413.9 | 0.9 | 71.8 | 2.2 |
| −1 9 1 | 1.4176 | 65.83 | 2 | 427.3 | 0.9 | 73.5 | 2.3 |
| 1 9 6 | 1.4060 | 66.44 | 2 | 359.4 | 0.6 | 68.0 | 1.9 |
| 1 −9 0 | 1.4039 | 66.55 | 2 | 358.5 | 0.6 | 67.7 | 1.9 |
| 2 6 10 | 1.3994 | 66.79 | 2 | 425.6 | 0.9 | 70.5 | 2.0 |
| 2 −6 6 | 1.3955 | 67.00 | 2 | 383.6 | 0.7 | 62.9 | 1.6 |
| −1 9 7 | 1.3861 | 67.52 | 2 | 316.2 | 0.5 | 61.5 | 1.5 |
| 1 −9 1 | 1.3854 | 67.56 | 2 | 262.5 | 0.3 | 52.3 | 1.1 |
| 1 9 −1 | 1.3820 | 67.75 | 2 | 310.7 | 0.5 | 60.4 | 1.5 |
| 1 3 16 | 1.3745 | 68.17 | 2 | 667.7 | 2.1 | 118.1 | 5.6 |
| 2 0 −13 | 1.3725 | 68.28 | 2 | 267.0 | 0.3 | 56.3 | 1.3 |
| 1 −3 14 | 1.3705 | 68.40 | 2 | 648.9 | 2.0 | 114.9 | 5.2 |
| −1 3 16 | 1.3647 | 68.73 | 2 | 572.8 | 1.5 | 101.6 | 4.1 |
| −1 9 8 | 1.3635 | 68.80 | 2 | 393.3 | 0.7 | 74.9 | 2.2 |
| 1 3 −14 | 1.3603 | 68.98 | 2 | 556.3 | 1.4 | 98.6 | 3.8 |
| 1 9 −2 | 1.3587 | 69.07 | 2 | 375.0 | 0.6 | 72.0 | 2.0 |

## Limits

As a test, six supercells were drawn from the harmonic phonons' own distribution of displacements, with zero-point motion. This is the rms force that the harmonic constants miss in them, as a share of the whole, at the first of 100, 300 and 600 K where it passes 40%. The test's supercell is smaller than the phonons', and has harmonic constants of its own. A large share need not shift an element's mean frequency much.

| T (K) | All atoms of F1 | Sr | Sn | Te | Pb |
| --- | --- | --- | --- | --- | --- |
| 300 | 40% | 23% | 48% | 37% | 46% |
| 600 | 54% | 36% | 59% | 51% | 69% |

Texture, absorption, anomalous scattering and diffuse scattering are left out. Each ordering is periodic, so lines that come only from its order would be weaker, broader or absent in a disordered sample. With the force constants interpolated between the supercell's own wave vectors, F1 has imaginary modes down to 0.21i THz, which are left out of any sum that meets them. At q = (−1/18, −2/9, 1/9) in the conventional cell's reciprocal axes, interpolation gives 0.21i THz, and a supercell that holds that wave vector gives 0.26 THz. So that mode is an artefact of the interpolation. In F1 54% of the rms force at 600 K isn't harmonic, so its values at that temperature and above are rough. For Sn in F1 48% of the rms force isn't harmonic at 300 K, so that element's motion is rough from there. No separate long-range electric term is added to the phonons, so the splitting of longitudinal from transverse optical modes is missing at Γ and rough near it.
